# Electron–phonon coupling and superconductivity: BaTi4Ge8, polymorph S1

BaTi4Ge8 is treated as an alloy, with no charges.

## Electron–phonon coupling and superconductivity of BaTi4Ge8 in polymorph S1

Structure: S1 (Amm2), 26 atoms

Phonons scatter a metal's electrons between states at the Fermi level, and the strength λ of that scattering sets their extra mass and whether they pair. It is λ = N Σ ⟨|∂H/∂q|²⟩/ω², summed over the modes of a supercell, where N is its density of states for one spin, q is a mode's mass-weighted amplitude, and the mean is over pairs of states at the Fermi level.

The modes are sorted by frequency into groups. A group's modes are displaced together, each by A/ω with a random sign, so that the mean square change ΔH of the Hamiltonian is A² times the group's sum, apart from cross terms that average out over patterns of signs. A is set so that no atom moves by more than 0.04 Å. VASP calculates each arrangement forward and reversed. Its Hamiltonian is rebuilt among the states at rest within 2 eV of the Fermi level, from its levels and the overlaps of the smooth orbitals, and ΔH is half the difference of the two.

Gaussians stand for the Fermi surface, and their width is their standard deviation. S is the weighted sum of |ΔH|² over pairs of different states, and P their weight. Pairs that lie too close in wave vector for the supercell to tell apart have the rest of the weight, n² − P, where n is the mesh's own density of states. They take D, the variance of the states' own shifts. So the mean square is [S + (n² − P) D]/n², or S/P where P exceeds n².

The modes are those of the learned potential PET-MAD. The same runs correct their stiffness: r is DFT's restoring work on a group, −Σ F·u over the atoms' forces and displacements, over the potential's, which is A² for each mode. A group's coupling is then λ = N × mean square/(A² r), and its frequency is the potential's times √r.

### The density of states

The electron density of the primitive cell of 26 atoms was converged on a mesh of 7×4×2, in r²SCAN+rVV10:

```
ENCUT = 500
EDIFF = 2.5999999999999997e-06
NBANDS = 194
ISMEAR = 0
SIGMA = 0.15
METAGGA = R2SCAN
LUSE_VDW = True
BPARAM = 11.95
CPARAM = 0.0093
ISYM = -1
```

```
       N       E                     dE             d eps       ncg     rms          rms(c)
DAV:   1    -0.407190727880E+03   -0.40719E+03   -0.18847E+01 15190   0.349E+01    0.196E+01
DAV:   2    -0.444997029753E+03   -0.37806E+02   -0.24060E+02 17760   0.125E+02    0.362E+01
DAV:   3    -0.418998087884E+03    0.25999E+02   -0.90447E+01 16960   0.651E+01    0.286E+01
DAV:   4    -0.405578994361E+03    0.13419E+02   -0.39340E+01 20000   0.391E+01    0.124E+01
DAV:   5    -0.404317512932E+03    0.12615E+01   -0.73870E+00 18860   0.148E+01    0.998E+00
DAV:   6    -0.403044881575E+03    0.12726E+01   -0.25202E+00 17460   0.983E+00    0.809E+00
DAV:   7    -0.402215112816E+03    0.82977E+00   -0.17751E+00 18840   0.773E+00    0.606E+00
DAV:   8    -0.401704427092E+03    0.51069E+00   -0.29834E+00 18950   0.672E+00    0.239E+00
DAV:   9    -0.401789942803E+03   -0.85516E-01   -0.12139E+00 19900   0.503E+00    0.123E+00
DAV:  10    -0.401850181074E+03   -0.60238E-01   -0.26308E-01 17070   0.287E+00    0.144E+00
DAV:  11    -0.401875129910E+03   -0.24949E-01   -0.80633E-02 17760   0.179E+00    0.151E+00
DAV:  12    -0.401875777470E+03   -0.64756E-03   -0.40062E-02 20080   0.156E+00    0.132E+00
DAV:  13    -0.401851025266E+03    0.24752E-01   -0.82905E-02 18240   0.171E+00    0.407E-01
DAV:  14    -0.401854128869E+03   -0.31036E-02   -0.35145E-02 20490   0.816E-01    0.202E-01
DAV:  15    -0.401854898639E+03   -0.76977E-03   -0.11660E-02 17230   0.506E-01    0.104E-01
DAV:  16    -0.401855531576E+03   -0.63294E-03   -0.36050E-03 17390   0.282E-01    0.124E-01
DAV:  17    -0.401855639667E+03   -0.10809E-03   -0.39781E-03 16540   0.324E-01    0.819E-02
DAV:  18    -0.401855641756E+03   -0.20898E-05   -0.13236E-03 19280   0.173E-01    0.246E-02
DAV:  19    -0.401855671305E+03   -0.29549E-04   -0.25862E-04 14240   0.732E-02    0.190E-02
DAV:  20    -0.401855677696E+03   -0.63909E-05   -0.10877E-04 14320   0.578E-02    0.105E-02
DAV:  21    -0.401855681741E+03   -0.40447E-05   -0.45632E-05 10970   0.346E-02    0.753E-03
DAV:  22    -0.401855682904E+03   -0.11635E-05   -0.20154E-05  8520   0.248E-02
   1 F= -.40185568E+03 E0= -.40180568E+03  d E =-.100010E+00
 E-fermi :   6.2978
```

With that density and the kinetic-energy density held, the levels were found again on a mesh of 14×7×3, where the electrons fill them to 6.2882 eV. That mesh gives:

| Gaussians' width (eV) | States per eV, spin and cell at the Fermi level |
| --- | --- |
| 0.05 | 4.3973 |
| 0.1 | 4.7559 |
| 0.15 | 4.7620 |
| 0.2 | 4.8234 |
| 0.3 | 5.0615 |

With Gaussians of 0.1 eV, from −1 to +1 eV about the Fermi level in steps of 0.05 eV, it is:

```
6.741 6.533 6.416 6.417 6.442 6.380 6.204 5.965 5.733 5.558 5.464 5.460 5.533 5.637 5.690 5.628 5.452 5.215 4.989 4.833 4.756 4.683 4.516 4.263 4.074 4.115 4.423 4.920 5.511 6.131 6.704 7.138 7.385 7.470 7.453 7.406 7.404 7.511 7.761 8.156 8.671
```

λ and the Sommerfeld coefficient take the density of states at 0.05 eV, 0.338 per eV and atom, the narrowest width that agrees within a tenth with the 0.358 of the carriers' calculation, which interpolates the bands and smears them as at 300 K. Their difference is taken as its error, which that choice keeps under a tenth.

### The main supercell, of 52 atoms

Its vectors are 7.35, 8.12 and 18.13 Å long. The potential's phonons, in THz, are:

```
0.83 1.20 1.28 1.62 1.65 1.73 1.82 1.87 1.92 2.04 2.07 2.09 2.21 2.21 2.26 2.33
2.54 2.60 2.64 2.70 2.75 2.76 2.77 2.78 2.96 3.00 3.02 3.03 3.04 3.18 3.24 3.30
3.31 3.41 3.43 3.46 3.62 3.63 3.65 3.75 3.77 3.90 3.92 3.92 3.94 3.95 3.98 4.00
4.05 4.06 4.11 4.15 4.15 4.19 4.23 4.26 4.36 4.42 4.44 4.47 4.47 4.56 4.57 4.57
4.60 4.75 4.80 4.82 4.96 5.00 5.12 5.13 5.17 5.21 5.25 5.30 5.33 5.44 5.49 5.55
5.55 5.59 5.70 5.71 5.72 5.88 5.94 5.96 6.01 6.03 6.09 6.11 6.14 6.19 6.23 6.23
6.37 6.39 6.41 6.45 6.50 6.53 6.56 6.56 6.71 6.78 6.83 6.84 6.87 6.87 6.88 6.92
6.94 6.95 6.95 6.96 6.97 7.02 7.16 7.17 7.18 7.20 7.24 7.32 7.33 7.33 7.39 7.41
7.46 7.54 7.56 7.63 7.63 7.70 7.73 7.78 7.86 7.88 7.88 8.07 8.10 8.12 8.13 8.16
8.20 8.29 8.36 8.42 8.46 8.85 8.85 9.32 9.40
```

| Group | Modes | From (THz) | To (THz) | Geometric mean (THz) | Share on Ti | Share on Ge | Share on Ba |
| --- | --- | --- | --- | --- | --- | --- | --- |
| 1 | 9 | 0.83 | 1.92 | 1.50 | 0.10 | 0.63 | 0.27 |
| 2 | 21 | 2.04 | 3.18 | 2.59 | 0.09 | 0.59 | 0.32 |
| 3 | 35 | 3.24 | 4.60 | 3.98 | 0.14 | 0.80 | 0.06 |
| 4 | 36 | 4.75 | 6.50 | 5.66 | 0.32 | 0.67 | 0.00 |
| 5 | 52 | 6.53 | 9.40 | 7.51 | 0.54 | 0.46 | 0.00 |

At rest, on a 4×4×2 mesh of 16 distinct wave vectors, VASP gave the lines below. Each batch of displaced runs had its own run at rest, so n and P can differ in their last digits from those shown.

```
       N       E                     dE             d eps       ncg     rms          rms(c)
DAV:   1    -0.806111344662E+03   -0.80611E+03   -0.24841E+01 17040   0.277E+01    0.821E+00
DAV:   2    -0.835716367409E+03   -0.29605E+02   -0.12548E+02 20220   0.518E+01    0.384E+01
DAV:   3    -0.801089222437E+03    0.34627E+02   -0.97400E+01 22185   0.328E+01    0.570E+00
DAV:   4    -0.803769860850E+03   -0.26806E+01   -0.79364E+00 18555   0.108E+01    0.311E+00
DAV:   5    -0.803779566551E+03   -0.97057E-02   -0.14949E+00 22905   0.598E+00    0.269E+00
DAV:   6    -0.803719062242E+03    0.60504E-01   -0.56063E-01 21060   0.364E+00    0.172E+00
DAV:   7    -0.803710775151E+03    0.82871E-02   -0.28168E-01 20385   0.304E+00    0.131E+00
DAV:   8    -0.803701733017E+03    0.90421E-02   -0.15243E-01 23160   0.197E+00    0.794E-01
DAV:   9    -0.803707348810E+03   -0.56158E-02   -0.68888E-02 20775   0.132E+00    0.473E-01
DAV:  10    -0.803708005233E+03   -0.65642E-03   -0.34384E-02 20295   0.103E+00    0.266E-01
DAV:  11    -0.803707681033E+03    0.32420E-03   -0.94253E-03 20295   0.633E-01    0.149E-01
DAV:  12    -0.803707725937E+03   -0.44904E-04   -0.36811E-03 20340   0.384E-01    0.134E-01
DAV:  13    -0.803707562188E+03    0.16375E-03   -0.22086E-03 23175   0.237E-01    0.590E-02
DAV:  14    -0.803707596903E+03   -0.34715E-04   -0.60748E-04 20295   0.159E-01    0.421E-02
DAV:  15    -0.803707582207E+03    0.14696E-04   -0.23422E-04 20100   0.108E-01    0.258E-02
DAV:  16    -0.803707578511E+03    0.36957E-05   -0.12326E-04 17220   0.645E-02    0.192E-02
DAV:  17    -0.803707573660E+03    0.48511E-05   -0.55549E-05 14505   0.474E-02    0.125E-02
DAV:  18    -0.803707568318E+03    0.53415E-05   -0.25908E-05 11190   0.363E-02    0.498E-03
DAV:  19    -0.803707569732E+03   -0.14138E-05   -0.14813E-05  9840   0.249E-02
   1 F= -.80370757E+03 E0= -.80359884E+03  d E =-.217461E+00
 E-fermi :   6.2930
```

The root mean square force is 0.027 eV/Å. The levels within 0.45 eV of the Fermi level, measured from it, are:

```
(0.125, −0.375, −0.25): −0.430 −0.377 −0.202 −0.084 −0.057 −0.006 0.089 0.194 0.330 0.382
(0.125, −0.375, 0.25): −0.374 −0.210 −0.089 −0.087 −0.006 0.086 0.215 0.333 0.393
(0.125, −0.125, −0.25): −0.426 −0.295 −0.249 −0.102 −0.041 0.030 0.055 0.159 0.268 0.446
(0.125, −0.125, 0.25): −0.349 −0.257 −0.090 −0.035 0.031 0.077 0.145 0.269
(0.125, 0.125, −0.25): −0.440 −0.404 −0.203 −0.144 −0.035 0.195 0.206 0.227 0.315 0.325 0.431
(0.125, 0.125, 0.25): −0.439 −0.405 −0.193 −0.144 −0.045 0.190 0.202 0.228 0.317 0.329 0.431
(0.125, 0.375, −0.25): −0.335 −0.271 −0.178 −0.105 −0.091 −0.034 −0.001 0.183 0.289
(0.125, 0.375, 0.25): −0.271 −0.190 −0.179 −0.091 −0.034 0.068 0.180 0.286
(0.375, −0.375, −0.25): −0.426 −0.324 −0.306 −0.128 0.079 0.232 0.247 0.357
(0.375, −0.375, 0.25): −0.422 −0.308 −0.249 −0.139 0.050 0.208 0.224 0.374
(0.375, −0.125, −0.25): −0.449 −0.349 −0.295 −0.206 −0.002 0.052 0.318 0.334
(0.375, −0.125, 0.25): −0.336 −0.282 −0.171 −0.034 0.036 0.313 0.410
(0.375, 0.125, −0.25): −0.436 −0.395 −0.347 −0.129 −0.085 0.021 0.239 0.383 0.432
(0.375, 0.125, 0.25): −0.404 −0.390 −0.368 −0.234 −0.105 0.115 0.240 0.361 0.437
(0.375, 0.375, −0.25): −0.384 −0.310 −0.283 −0.218 −0.054 0.033 0.129
(0.375, 0.375, 0.25): −0.381 −0.341 −0.287 −0.252 −0.067 0.040 0.246 0.447
```

With Gaussians of 0.15 eV this mesh has n = 9.5206 states per eV and spin, and its pairs of different states have the weight P = 78.7238 per eV².

As an example of the elements, these are the sizes in meV of pattern 1's ΔH among the levels nearest the Fermi level at (0.125, 0.375, −0.25), which lie at −0.178, −0.105, −0.091, −0.034, −0.001 and 0.183 eV:

```
Group 1
   0.00    0.96    2.08    1.93    0.93    4.19
   0.96    0.33    2.30    1.27    0.84    0.56
   2.08    2.30    0.35    1.58    1.34    4.63
   1.93    1.27    1.58    0.56    0.32    0.66
   0.93    0.84    1.34    0.32    0.50    0.70
   4.19    0.56    4.63    0.66    0.70    0.00
Group 2
   0.90    2.50    5.31    4.17    2.30    1.54
   2.50    2.52    3.26    3.83    4.52    4.38
   5.31    3.26    3.06    2.23    4.08    3.95
   4.17    3.83    2.23    5.45    1.30    4.71
   2.30    4.52    4.08    1.30    2.27    2.53
   1.54    4.38    3.95    4.71    2.53    3.16
Group 3
  11.66    1.67    1.43    4.43    3.40    3.75
   1.67    0.33    3.07    1.09    1.61    3.07
   1.43    3.07   18.26    4.66    2.17    3.92
   4.43    1.09    4.66    0.58    3.79    1.83
   3.40    1.61    2.17    3.79    3.85    4.69
   3.75    3.07    3.92    1.83    4.69    3.56
Group 4
   8.11    2.53    4.60    4.86    2.62    1.55
   2.53    2.92    1.75    6.26    2.55    5.45
   4.60    1.75    2.52   14.43    1.62    4.72
   4.86    6.26   14.43   12.48    6.39    3.18
   2.62    2.55    1.62    6.39    3.38    8.05
   1.55    5.45    4.72    3.18    8.05   11.24
Group 5
   4.20    6.65   16.22    5.49    4.20    4.01
   6.65    3.42    8.98    2.70    5.38    5.08
  16.22    8.98    3.27   11.72    2.24    3.73
   5.49    2.70   11.72   14.18    2.85    9.99
   4.20    5.38    2.24    2.85    0.36    2.95
   4.01    5.08    3.73    9.99    2.95    4.66
```

Pattern 1. VASP's last line for each group, forward and then reversed:

```
   1 F= -.80370326E+03 E0= -.80359456E+03  d E =-.217401E+00
   1 F= -.80370290E+03 E0= -.80359417E+03  d E =-.217451E+00
   1 F= -.80368701E+03 E0= -.80357796E+03  d E =-.218097E+00
   1 F= -.80369144E+03 E0= -.80358300E+03  d E =-.216885E+00
   1 F= -.80366710E+03 E0= -.80355716E+03  d E =-.219873E+00
   1 F= -.80366594E+03 E0= -.80355836E+03  d E =-.215155E+00
   1 F= -.80364335E+03 E0= -.80353566E+03  d E =-.215383E+00
   1 F= -.80364254E+03 E0= -.80353290E+03  d E =-.219270E+00
   1 F= -.80358216E+03 E0= -.80347246E+03  d E =-.219402E+00
   1 F= -.80359273E+03 E0= -.80348547E+03  d E =-.214517E+00
```

| Group | A² (meV) | DFT's work (meV) | S (meV²/eV²) | D (meV²) | Mean square (meV²) | Its λ |
| --- | --- | --- | --- | --- | --- | --- |
| 1 | 0.6433 | 8.61 | 363.963 | 0.923 | 4.137 | 0.0353 |
| 2 | 1.5505 | 37.56 | 804.117 | 11.231 | 10.348 | 0.0521 |
| 3 | 2.1695 | 82.31 | 1147.289 | 30.989 | 16.732 | 0.0625 |
| 4 | 3.4221 | 129.49 | 2078.621 | 34.738 | 27.500 | 0.0674 |
| 5 | 4.4898 | 241.58 | 3169.928 | 43.837 | 40.736 | 0.0776 |

Pattern 2. VASP's last line for each group, forward and then reversed:

```
   1 F= -.80369966E+03 E0= -.80359117E+03  d E =-.216979E+00
   1 F= -.80369962E+03 E0= -.80359103E+03  d E =-.217186E+00
   1 F= -.80369212E+03 E0= -.80358287E+03  d E =-.218491E+00
   1 F= -.80369369E+03 E0= -.80358552E+03  d E =-.216347E+00
   1 F= -.80364827E+03 E0= -.80354035E+03  d E =-.215831E+00
   1 F= -.80366477E+03 E0= -.80355512E+03  d E =-.219295E+00
   1 F= -.80359400E+03 E0= -.80348483E+03  d E =-.218335E+00
   1 F= -.80359704E+03 E0= -.80348876E+03  d E =-.216565E+00
   1 F= -.80356989E+03 E0= -.80346201E+03  d E =-.215757E+00
   1 F= -.80357160E+03 E0= -.80346240E+03  d E =-.218414E+00
```

| Group | A² (meV) | DFT's work (meV) | S (meV²/eV²) | D (meV²) | Mean square (meV²) | Its λ |
| --- | --- | --- | --- | --- | --- | --- |
| 1 | 1.0507 | 15.29 | 1378.745 | 1.608 | 15.423 | 0.0805 |
| 2 | 1.2638 | 29.55 | 666.738 | 4.489 | 7.946 | 0.0491 |
| 3 | 2.6333 | 101.55 | 1124.856 | 52.804 | 19.353 | 0.0595 |
| 4 | 5.8583 | 219.03 | 2370.898 | 45.551 | 32.146 | 0.0460 |
| 5 | 5.1521 | 274.30 | 4752.798 | 30.036 | 56.384 | 0.0936 |

Pattern 3. VASP's last line for each group, forward and then reversed:

```
   1 F= -.80369921E+03 E0= -.80359059E+03  d E =-.217246E+00
   1 F= -.80369922E+03 E0= -.80359055E+03  d E =-.217348E+00
   1 F= -.80369689E+03 E0= -.80358702E+03  d E =-.219748E+00
   1 F= -.80369293E+03 E0= -.80358538E+03  d E =-.215104E+00
   1 F= -.80364239E+03 E0= -.80353487E+03  d E =-.215027E+00
   1 F= -.80364828E+03 E0= -.80353831E+03  d E =-.219947E+00
   1 F= -.80361797E+03 E0= -.80351021E+03  d E =-.215522E+00
   1 F= -.80361465E+03 E0= -.80350519E+03  d E =-.218924E+00
   1 F= -.80357201E+03 E0= -.80346384E+03  d E =-.216345E+00
   1 F= -.80358346E+03 E0= -.80347462E+03  d E =-.217685E+00
```

| Group | A² (meV) | DFT's work (meV) | S (meV²/eV²) | D (meV²) | Mean square (meV²) | Its λ |
| --- | --- | --- | --- | --- | --- | --- |
| 1 | 1.0890 | 16.72 | 1028.250 | 1.647 | 11.561 | 0.0582 |
| 2 | 1.0855 | 25.35 | 702.161 | 11.471 | 9.255 | 0.0666 |
| 3 | 3.3381 | 125.15 | 1947.262 | 59.714 | 29.334 | 0.0712 |
| 4 | 4.8194 | 183.29 | 2599.306 | 40.456 | 33.996 | 0.0592 |
| 5 | 4.8587 | 259.07 | 4007.530 | 40.520 | 49.541 | 0.0872 |

Here N = 2 × 4.3973 = 8.7945 per eV, which is kept at every width. Averaged over the patterns:

| Group | r | Frequency times √r (THz) | λ at 0.05 eV | λ at 0.1 eV | λ at 0.15 eV | λ at 0.2 eV | λ at 0.3 eV |
| --- | --- | --- | --- | --- | --- | --- | --- |
| 1 | 1.603 | 1.90 | 0.0861 | 0.0603 | 0.0580 | 0.0618 | 0.0673 |
| 2 | 1.126 | 2.75 | 0.0398 | 0.0510 | 0.0559 | 0.0582 | 0.0588 |
| 3 | 1.086 | 4.14 | 0.0626 | 0.0651 | 0.0644 | 0.0639 | 0.0631 |
| 4 | 1.049 | 5.79 | 0.0622 | 0.0602 | 0.0575 | 0.0557 | 0.0533 |
| 5 | 1.028 | 7.62 | 0.0838 | 0.0859 | 0.0862 | 0.0840 | 0.0800 |
| Sum |  |  | 0.3345 | 0.3225 | 0.3220 | 0.3237 | 0.3225 |

### The coupling and the temperature

| Gaussians' width (eV) | States per eV and atom at the Fermi level | λ in 52 atoms, at a fixed density of states |
| --- | --- | --- |
| 0.05 | 0.3383 | 0.335 |
| 0.1 | 0.3658 | 0.323 |
| 0.15 | 0.3663 | 0.322 |
| 0.2 | 0.3710 | 0.324 |
| 0.3 | 0.3893 | 0.323 |

The main supercell's patterns give 0.295, 0.329 and 0.342 at 0.15 eV, and their mean is λ = 0.322. Each group's standard deviation over the patterns, as a share of its mean, is 0.39, 0.17, 0.09, 0.19 and 0.09. Times its part of λ and over √3, these give 0.0131, 0.0054, 0.0035, 0.0062 and 0.0047, which in quadrature are the sampling error. The other errors are the average's largest change over the widths at which its mesh keeps half its density of states, and the density of states' error, given above:

| Sampling | Difference from the smaller cell, its sampling included | Gaussians' width in the average | In the density of states | In quadrature |
| --- | --- | --- | --- | --- |
| 0.017 | not tested | 0.013 | 0.019 | 0.028 |

At 47.99 K for each THz the groups' frequencies are 91, 132, 199, 278 and 366 K. Weighted by their parts of λ, their logarithmic mean is ω_log = 201 K and their root mean square is ω₂ = 249 K.

Allen and Dynes's formula is Tc = f₁ f₂ (ω_log/1.2) exp[−1.04 (1 + λ)/(λ − μ* (1 + 0.62 λ))], with f₁ = [1 + (λ/(2.46 (1 + 3.8 μ*)))^(3/2)]^(1/3) and f₂ = 1 + (ω₂/ω_log − 1) λ²/(λ² + (1.82 (1 + 6.3 μ*) ω₂/ω_log)²). It is zero where the denominator isn't positive. For μ* = 0.1 the denominator is 0.202, f₁ = 1.010 and f₂ = 1.002. In K, at λ and at the two ends of its bar:

| Coulomb repulsion μ*, a setting | At λ = 0.32 | At λ = 0.29 | At λ = 0.35 |
| --- | --- | --- | --- |
| 0 | 2.4 | 1.8 | 3.1 |
| 0.1 | 0.19 | 0.08 | 0.36 |
| 0.13 | 0.04 | 0.01 | 0.11 |
| 0.16 | under 0.01 | under 0.01 | 0.02 |

The electrons' heat capacity is γT, with γ = (π²k²/3) × 0.3383 per eV and atom × (1 + λ) = 1.054 mJ/K² for a mole of atoms.

The density's relative error, 0.058, moves both factors, and λ's other errors come to 0.021, so γ's bar is 0.797 × √(0.021² + [0.058 × (1 + 2λ)]²) = 0.078 mJ/K².

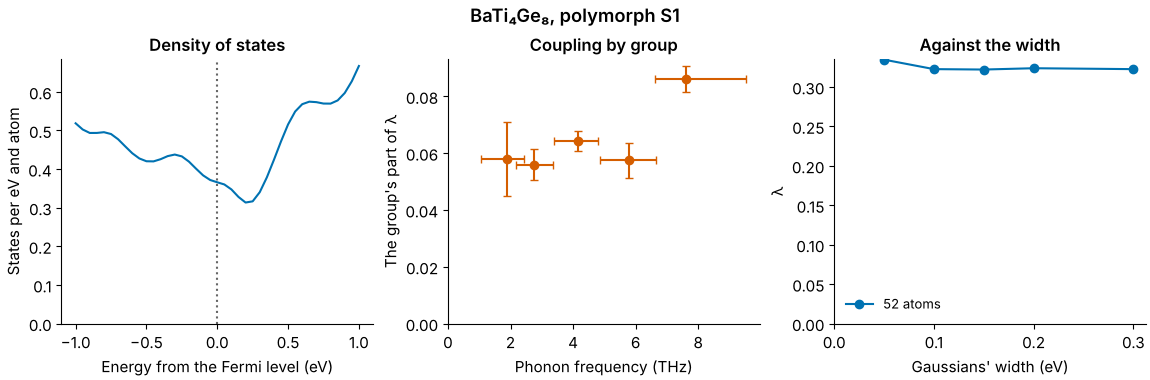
The density of states of both spins, with Gaussians of 0.1 eV (left). Each group of phonons' part of the coupling λ in the main supercell, with its range of frequencies and its sampling error (middle). The whole of λ against the width of the Gaussians that stand for the Fermi surface, at a fixed density of states (right).

### Limits

The main supercell holds 2 of the phonons' wave vectors.

A supercell of 104 atoms wasn't run, so λ's change with the cell's size is untested.

The Coulomb repulsion μ* wasn't calculated, so the temperature is given for several settings, and always with the same mean phonon.

Every mode takes its group's mean correction to the stiffness, though the coupling itself softens the modes that couple most. Using the mean therefore tends to underestimate λ, which no bar covers.

The theory is isotropic and harmonic. Spin polarisation, spin fluctuations and spin–orbit coupling are left out, and no bar covers those or the functional's error.

### Wall time and hardware

Phonons by finite displacements in PET-MAD, supercells of 104 and 52 atoms: 61 s of wall time on 16 virtual x86-64 CPUs (AMD EPYC), loading included
VASP, r²SCAN+rVV10, 26 atoms on 147 wave vectors: 1282 s of wall time on 60 virtual x86-64 CPUs
VASP, r²SCAN+rVV10, displaced supercell of 52 atoms on 16 wave vectors: a median of 847 s of wall time each over 30 runs, on 60 virtual x86-64 CPUs
